# Isotope shifts of the vibrations: CsAlSnAs2, polymorph F1

The nominal charges in CsAlSnAs2 are Cs +1, Al +3, Sn +2 and As -3.

## Ordering F1-1 (C2/m)

It stands for 84% of the polymorph at 300 K. Its modes are its own, so what follows isn't averaged with other orderings.

The modes are from r²SCAN+rVV10, in our DFT code.

Changing an isotope changes the masses and leaves the force constants alone, so the shifts show which atoms each line belongs to. The dynamical matrix was built again from the force constants that were calculated for the vibrations at Γ, with each of the elements below in turn given another mass, and modes were paired by the overlap of their eigenvectors. A star marks a pair whose squared overlap is under 0.7, where the new mass mixes neighbouring modes and the shift means little. The masses are physical constants.

| Element | Usual mass (amu) | Substituted mass (amu) |
| --- | --- | --- |
| Sn | 118.710 | 123.905 |

| cm⁻¹ | Symmetry | Sn's share (%), and shift with ¹²⁴Sn (cm⁻¹) |
| --- | --- | --- |
| 31.8 | Au | 5, -0.04 |
| 33.3 | Ag | 12, -0.09 |
| 37.6 | Au | 5, -0.04 |
| 38.6 | Bu | 10, -0.09 |
| 39.2 | Bg | 8, -0.07 |
| 43.4 | Bu | 9, -0.08 |
| 44.0 | Ag | 36, -0.35 |
| 47.6 | Bg | 54, -0.55 |
| 52.8 | Bu | 4, -0.04 |
| 54.6 | Au | 22, -0.26 |
| 55.1 | Bu | 10, -0.12 |
| 59.6 | Ag | 18, -0.23 |
| 59.9 | Au | 33, -0.44 |
| 59.9 | Bu | 10, -0.13 |
| 61.6 | Bg | 61, -0.81 |
| 66.4 | Ag | 44, -0.63 |
| 71.2 | Bu | 30, -0.47 |
| 71.6 | Au | 31, -0.46 |
| 84.8 | Bu | 20, -0.36 |
| 86.0 | Ag | 49, -0.92 |
| 87.0 | Bu | 13, -0.24 |
| 87.8 | Bg | 6, -0.12 |
| 92.5 | Ag | 35, -0.69 |
| 94.2 | Bu | 25, -0.52 |
| 96.5 | Au | 7, -0.15 |
| 100.0 | Ag | 9, -0.19 |
| 117.8 | Bg | 1, -0.02 |
| 121.2 | Ag | 37, -0.95 |
| 123.6 | Bu | 10, -0.26 |
| 135.6 | Bu | 40, -1.14 |
| 145.1 | Ag | 7, -0.22 |
| 158.4 | Bu | 9, -0.30 |
| 178.0 | Ag | 4, -0.17 |
| 183.6 | Bu | 17, -0.68 |
| 185.0 | Au | 33, -1.29 |
| 185.5 | Bg | 34, -1.33 |
| 189.8 | Ag | 21, -0.83 |
| 189.9 | Bu | 32, -1.27 |
| 190.4 | Au | 36, -1.45 |
| 190.5 | Bg | 36, -1.43 |
| 194.2 | Ag | 27, -1.10 |
| 205.3 | Ag | 41, -1.76 |
| 207.8 | Bu | 46, -2.01 |
| 214.3 | Ag | 41, -1.84 |
| 217.4 | Bu | 40, -1.84 |
| 280.3 | Ag | 0, -0.01 |
| 294.6 | Bu | 10, -0.63 |
| 296.9 | Au | 0, 0.00 |
| 309.4 | Bg | 0, 0.00 |
| 324.7 | Bu | 8, -0.55 |
| 325.8 | Au | 0, 0.00 |
| 326.4 | Bg | 0, 0.00 |
| 327.9 | Ag | 11, -0.75 |
| 342.1 | Ag | 6, -0.40 |
| 357.8 | Ag | 2, -0.11 |
| 359.3 | Bu | 0, -0.01 |
| 365.7 | Bu | 2, -0.13 |

For a small change of mass, or a mode that the element dominates, and unless the mode mixes with a near one of its own symmetry, a shift is close to ω[√(1 − s(1 − m/m′)) − 1], where m and m′ are the two masses and s is the element's share of the kinetic energy. That is exact for a diatomic molecule, and for any mode to first order in the change of mass. For the mode at 208 cm⁻¹ (Bu) with ¹²⁴Sn that is 207.8 × [√(1 − 0.461 × 0.0419) − 1] = -2.02 cm⁻¹, against -2.01 from the whole matrix. The shifts are harmonic, and leave out the change of volume and the disorder of a mixture of isotopes.

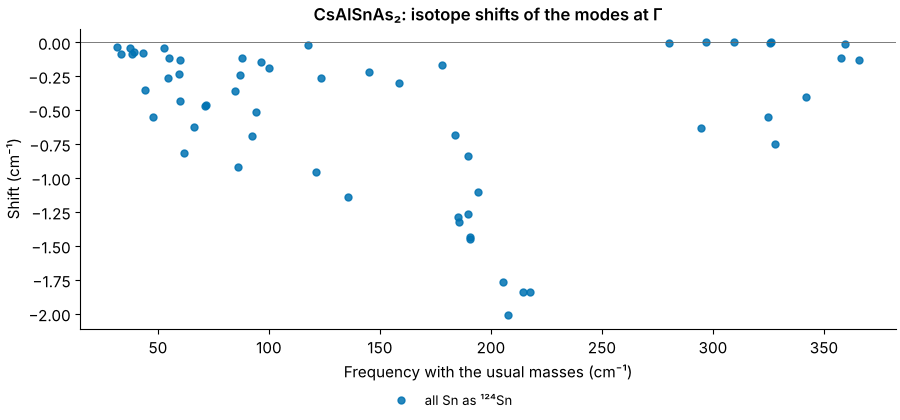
How far each real mode at Γ of ordering F1-1 (C2/m) moves when all atoms of one element are given another isotope's mass.

## Ordering F1-3 (P1)

It stands for 16% of the polymorph at 300 K. Its modes are its own, so what follows isn't averaged with other orderings.

The modes are from r²SCAN+rVV10, in our DFT code.

Changing an isotope changes the masses and leaves the force constants alone, so the shifts show which atoms each line belongs to. The dynamical matrix was built again from the force constants that were calculated for the vibrations at Γ, with each of the elements below in turn given another mass, and modes were paired by the overlap of their eigenvectors. A star marks a pair whose squared overlap is under 0.7, where the new mass mixes neighbouring modes and the shift means little. The masses are physical constants.

| Element | Usual mass (amu) | Substituted mass (amu) |
| --- | --- | --- |
| Sn | 118.710 | 123.905 |

| cm⁻¹ | Symmetry | Sn's share (%), and shift with ¹²⁴Sn (cm⁻¹) |
| --- | --- | --- |
| 29.5 | A | 1, -0.01 |
| 31.6 | A | 5, -0.03 |
| 32.4 | A | 4, -0.03 |
| 33.5 | A | 7, -0.05 |
| 37.1 | A | 6, -0.05 |
| 38.7 | A | 10, -0.08 |
| 39.2 | A | 5, -0.04 |
| 42.5 | A | 13, -0.13 |
| 43.5 | A | 1, -0.02 |
| 44.3 | A | 31, -0.29 |
| 46.7 | A | 4, -0.06 |
| 47.7 | A | 52, -0.52 |
| 48.5 | A | 17, -0.17 |
| 52.6 | A | 4, -0.05 |
| 53.2 | A | 24, -0.28 |
| 54.5 | A | 10, -0.12 |
| 54.8 | A | 12, -0.14 |
| 55.4 | A | 21, -0.26 |
| 55.9 | A | 6, -0.08 |
| 58.3 | A | 14, -0.18 |
| 59.3 | A | 17, -0.22 |
| 60.3 | A | 38, -0.51 |
| 61.6 | A | 18, -0.26 |
| 63.2 | A | 31, -0.46 |
| 63.5 | A | 19, -0.21 |
| 65.2 | A | 5, -0.08 |
| 66.7 | A | 36, -0.51 |
| 67.5 | A | 38, -0.54 |
| 68.6 | A | 26, -0.37 |
| 70.9 | A | 47, -0.71 |
| 71.7 | A | 31, -0.47 |
| 72.2 | A | 40, -0.60 |
| 74.2 | A | 44, -0.71 |
| 76.4 | A | 46, -0.76 |
| 78.8 | A | 40, -0.68 |
| 80.1 | A | 47, -0.82 |
| 81.1 | A | 42, -0.73 |
| 83.2 | A | 43, -0.79 |
| 83.7 | A | 35, -0.64 |
| 85.6 | A | 34, -0.62 |
| 86.5 | A | 26, -0.51 |
| 87.5 | A | 32, -0.57 |
| 89.3 | A | 41, -0.81 |
| 91.1 | A | 31, -0.63 |
| 94.3 | A | 29, -0.59 |
| 96.7 | A | 28, -0.60 |
| 97.4 | A | 23, -0.45 |
| 100.0 | A | 16, -0.39 |
| 101.0 | A | 28, -0.56 |
| 104.7 | A | 16, -0.34 |
| 104.9 | A | 12, -0.25 |
| 107.1 | A | 29, -0.67 |
| 108.5 | A | 12, -0.28 |
| 112.9 | A | 12, -0.28 |
| 117.8 | A | 1, -0.02 |
| 121.0 | A | 39, -0.99 |
| 123.1 | A | 9, -0.25 |
| 127.2 | A | 21, -0.55 |
| 127.9 | A | 22, -0.59 |
| 130.4 | A | 11, -0.30 |
| 135.0 | A | 11, -0.27 |
| 135.7 | A | 38, -1.15 |
| 144.3 | A | 7, -0.21 |
| 159.9 | A | 7, -0.23 |
| 164.5 | A | 10, -0.37 |
| 166.6 | A | 7, -0.26 |
| 175.6 | A | 3, -0.13 |
| 176.1 | A | 3, -0.11 |
| 178.3 | A | 4, -0.16 |
| 180.5 | A | 40, -1.52 |
| 182.9 | A | 36, -1.40 |
| 185.0 | A | 20, -1.12* |
| 185.4 | A | 34, -1.21* |
| 186.0 | A | 37, -1.34* |
| 186.2 | A | 37, -1.31* |
| 186.9 | A | 39, -1.51 |
| 188.4 | A | 17, -0.57* |
| 188.7 | A | 20, -0.58* |
| 189.0 | A | 27, -1.36* |
| 190.8 | A | 36, -1.43 |
| 191.5 | A | 25, -1.00 |
| 193.3 | A | 28, -1.12 |
| 194.7 | A | 32, -1.32 |
| 197.5 | A | 30, -1.23 |
| 199.0 | A | 30, -1.26 |
| 201.6 | A | 32, -1.33 |
| 202.0 | A | 35, -1.45 |
| 204.9 | A | 38, -1.61 |
| 208.7 | A | 40, -1.76 |
| 209.6 | A | 37, -1.62 |
| 212.2 | A | 41, -1.83 |
| 214.7 | A | 40, -1.82 |
| 219.7 | A | 33, -1.50 |
| 272.6 | A | 1, -0.03 |
| 272.6 | A | 1, -0.03 |
| 279.8 | A | 0, -0.01 |
| 293.7 | A | 7, -0.45 |
| 294.4 | A | 10, -0.59 |
| 295.7 | A | 8, -0.49 |
| 296.9 | A | 0, -0.01 |
| 303.3 | A | 2, -0.14 |
| 309.7 | A | 0, 0.00 |
| 319.4 | A | 8, -0.57 |
| 322.3 | A | 5, -0.35 |
| 322.4 | A | 2, -0.11 |
| 323.5 | A | 4, -0.25 |
| 327.6 | A | 7, -0.51 |
| 331.3 | A | 1, -0.05 |
| 334.1 | A | 3, -0.21 |
| 341.3 | A | 5, -0.38 |
| 342.2 | A | 5, -0.38 |
| 354.6 | A | 4, -0.32 |
| 356.1 | A | 4, -0.26 |
| 357.1 | A | 1, -0.09 |
| 358.1 | A | 1, -0.10 |
| 359.3 | A | 0, -0.02 |
| 365.2 | A | 2, -0.16 |

For a small change of mass, or a mode that the element dominates, and unless the mode mixes with a near one of its own symmetry, a shift is close to ω[√(1 − s(1 − m/m′)) − 1], where m and m′ are the two masses and s is the element's share of the kinetic energy. That is exact for a diatomic molecule, and for any mode to first order in the change of mass. For the mode at 212 cm⁻¹ (A) with ¹²⁴Sn that is 212.2 × [√(1 − 0.412 × 0.0419) − 1] = -1.84 cm⁻¹, against -1.83 from the whole matrix. The shifts are harmonic, and leave out the change of volume and the disorder of a mixture of isotopes.

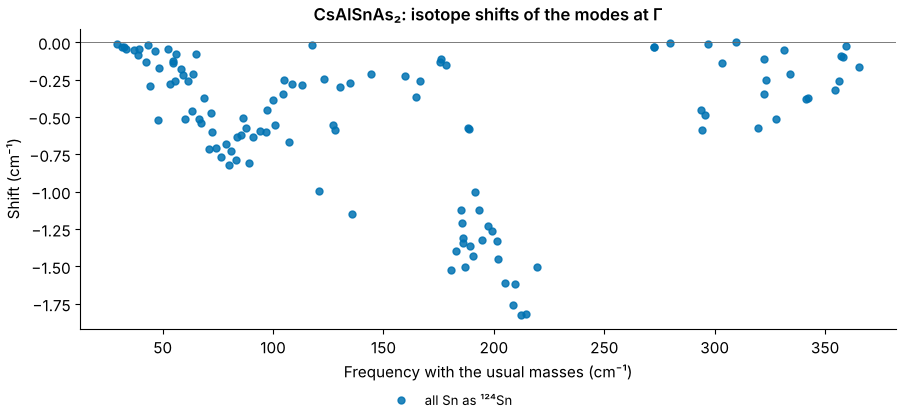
How far each real mode at Γ of ordering F1-3 (P1) moves when all atoms of one element are given another isotope's mass.
